# Powder patterns and thermal motion: Ba4Ti3Si3, polymorph S13

DFT here is VASP in r²SCAN+rVV10.

Ba4Ti3Si3 is treated as an alloy, with no charges.

The phonons here are calculated in the learned interatomic potential that was used for the structure search.

A powder pattern is how a laboratory would recognise the phase. The lines' places follow from the cell by Bragg's law, λ = 2d sin θ, and their strengths from the structure factor F = Σ f·exp(−2π² g·U·g)·exp(2πi g·r), summed over the atoms. Here g is the reciprocal vector of length 1/d, r an atom's place, U its tensor of mean square displacements, and f its scattering strength. For X-rays f starts at the atomic number and falls with sin θ/λ, and for neutrons it's a fixed length, which doesn't grow with the atomic number. Both come from standard tables for neutral, natural atoms. The wavelength is set to λ = 1.5406 Å (copper Kα₁) throughout.

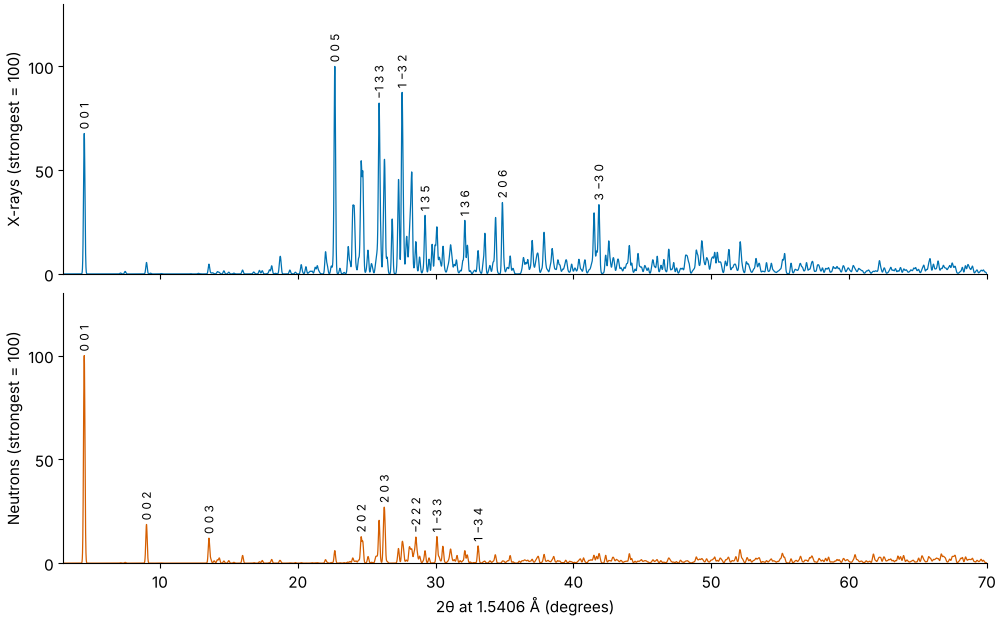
The calculated powder pattern of S13, for X-rays (top) and neutrons (bottom). Lines are given a full width of 0.12°, and some strong peaks are labelled, in the conventional cell of S13, by the reflection that adds the most at their top.

## Polymorph S13

DFT's static cell, in P1, has a = 7.533, b = 12.701 and c = 20.108 Å, with α = 76.2°, β = 84.4° and γ = 89.5°. The thermal strain comes from the learned potential's phonons in twelve strained cells. To first order it is the elastic compliance times Σ E·γ/V, where E is a mode's energy with its zero-point part, γ its Grüneisen tensor and V the volume. At 300 K that gives 0.34%, 0.31% and 0.59% along a, b and c. The cell then has a = 7.559, b = 12.740 and c = 20.228 Å, with α = 76.2°, β = 85.4° and γ = 89.6°, which is 1.4% larger in volume. The fractional coordinates are left as DFT's.

### Thermal motion

An atom of mass m has U = Σ E·e·e*/(m·ω²), averaged over the mesh's wave vectors and summed over the branches, where E is a mode's energy with its zero-point part and e the atom's part of its eigenvector. These come from the learned potential's harmonic phonons, on a mesh of 10×6×4. A finite mesh misses a little of the longest waves' motion. At 300 K the distinct sites have the following, in Å², with B = 8π²U for the mean.

| Element and Wyckoff letter | x | y | z | Least U | Middle | Greatest | Mean U | B |
| --- | --- | --- | --- | --- | --- | --- | --- | --- |
| Si a | 0.5583 | 0.0210 | 0.9863 | 0.0211 | 0.0308 | 0.0351 | 0.0290 | 2.29 |
| Si a | 0.2823 | 0.6669 | 0.5466 | 0.0071 | 0.0076 | 0.0139 | 0.0095 | 0.75 |
| Si a | 0.9050 | 0.7263 | 0.4138 | 0.0063 | 0.0072 | 0.0110 | 0.0082 | 0.65 |
| Si a | 0.1034 | 0.8155 | 0.2138 | 0.0113 | 0.0180 | 0.0347 | 0.0213 | 1.69 |
| Si a | 0.7831 | 0.7750 | 0.5351 | 0.0068 | 0.0078 | 0.0142 | 0.0096 | 0.76 |
| Si a | 0.4157 | 0.8350 | 0.3949 | 0.0066 | 0.0070 | 0.0158 | 0.0098 | 0.77 |
| Si a | 0.0505 | 0.6709 | 0.3161 | 0.0084 | 0.0109 | 0.0160 | 0.0118 | 0.93 |
| Si a | 0.1967 | 0.9779 | 0.5366 | 0.0067 | 0.0072 | 0.0154 | 0.0097 | 0.77 |
| Si a | 0.5158 | 0.5263 | 0.3950 | 0.0068 | 0.0072 | 0.0130 | 0.0090 | 0.71 |
| Si a | 0.9697 | 0.6444 | 0.0080 | 0.0211 | 0.0231 | 0.0480 | 0.0307 | 2.43 |
| Si a | 0.7869 | 0.1695 | 0.5419 | 0.0069 | 0.0075 | 0.0146 | 0.0097 | 0.76 |
| Si a | 0.4131 | 0.2303 | 0.4073 | 0.0065 | 0.0074 | 0.0121 | 0.0087 | 0.69 |
| Si a | 0.6450 | 0.3276 | 0.2087 | 0.0115 | 0.0212 | 0.0520 | 0.0282 | 2.23 |
| Si a | 0.2860 | 0.2737 | 0.5330 | 0.0068 | 0.0076 | 0.0150 | 0.0098 | 0.77 |
| Si a | 0.9224 | 0.3340 | 0.3951 | 0.0067 | 0.0071 | 0.0193 | 0.0110 | 0.87 |
| Si a | 0.5645 | 0.1771 | 0.3082 | 0.0094 | 0.0121 | 0.0145 | 0.0120 | 0.95 |
| Si a | 0.6964 | 0.4757 | 0.5396 | 0.0068 | 0.0073 | 0.0152 | 0.0097 | 0.77 |
| Si a | 0.0175 | 0.0262 | 0.3943 | 0.0070 | 0.0072 | 0.0130 | 0.0091 | 0.72 |
| Ti a | 0.5887 | 0.6674 | 0.4697 | 0.0060 | 0.0068 | 0.0107 | 0.0078 | 0.62 |
| Ti a | 0.9723 | 0.5963 | 0.5287 | 0.0064 | 0.0088 | 0.0146 | 0.0099 | 0.78 |
| Ti a | 0.2374 | 0.6494 | 0.4195 | 0.0059 | 0.0090 | 0.0116 | 0.0088 | 0.70 |
| Ti a | 0.1220 | 0.8653 | 0.3349 | 0.0077 | 0.0089 | 0.0103 | 0.0090 | 0.71 |
| Ti a | 0.1065 | 0.8303 | 0.4757 | 0.0062 | 0.0069 | 0.0103 | 0.0078 | 0.62 |
| Ti a | 0.2355 | 0.4068 | 0.4118 | 0.0061 | 0.0100 | 0.0129 | 0.0097 | 0.76 |
| Ti a | 0.4707 | 0.8606 | 0.5201 | 0.0062 | 0.0107 | 0.0140 | 0.0103 | 0.81 |
| Ti a | 0.3480 | 0.4769 | 0.5243 | 0.0062 | 0.0099 | 0.0124 | 0.0095 | 0.75 |
| Ti a | 0.3616 | 0.0295 | 0.4023 | 0.0061 | 0.0087 | 0.0133 | 0.0094 | 0.74 |
| Ti a | 0.0970 | 0.1680 | 0.4656 | 0.0062 | 0.0068 | 0.0114 | 0.0081 | 0.64 |
| Ti a | 0.4763 | 0.0972 | 0.5230 | 0.0063 | 0.0088 | 0.0143 | 0.0098 | 0.77 |
| Ti a | 0.7436 | 0.1516 | 0.4152 | 0.0060 | 0.0088 | 0.0113 | 0.0087 | 0.69 |
| Ti a | 0.6398 | 0.3695 | 0.3320 | 0.0080 | 0.0097 | 0.0109 | 0.0095 | 0.75 |
| Ti a | 0.6081 | 0.3318 | 0.4739 | 0.0064 | 0.0068 | 0.0105 | 0.0079 | 0.62 |
| Ti a | 0.7339 | 0.9069 | 0.4115 | 0.0061 | 0.0096 | 0.0121 | 0.0093 | 0.73 |
| Ti a | 0.9756 | 0.3618 | 0.5200 | 0.0063 | 0.0109 | 0.0145 | 0.0106 | 0.83 |
| Ti a | 0.8476 | 0.9791 | 0.5233 | 0.0061 | 0.0097 | 0.0120 | 0.0093 | 0.73 |
| Ti a | 0.8568 | 0.5259 | 0.4071 | 0.0060 | 0.0086 | 0.0133 | 0.0093 | 0.73 |
| Ba a | 0.1457 | 0.0924 | 0.0253 | 0.0229 | 0.0462 | 0.0541 | 0.0411 | 3.24 |
| Ba a | 0.2920 | 0.6932 | 0.8754 | 0.0274 | 0.0289 | 0.0361 | 0.0308 | 2.43 |
| Ba a | 0.6585 | 0.7513 | 0.2848 | 0.0110 | 0.0133 | 0.0161 | 0.0135 | 1.06 |
| Ba a | 0.5604 | 0.5983 | 0.6646 | 0.0132 | 0.0151 | 0.0158 | 0.0147 | 1.16 |
| Ba a | 0.8005 | 0.8423 | 0.0838 | 0.0208 | 0.0270 | 0.0372 | 0.0284 | 2.24 |
| Ba a | 0.8202 | 0.8640 | 0.8915 | 0.0255 | 0.0284 | 0.0318 | 0.0286 | 2.26 |
| Ba a | 0.3656 | 0.5639 | 0.2412 | 0.0134 | 0.0147 | 0.0276 | 0.0186 | 1.47 |
| Ba a | 0.0510 | 0.7667 | 0.6639 | 0.0129 | 0.0152 | 0.0170 | 0.0150 | 1.19 |
| Ba a | 0.8307 | 0.5371 | 0.8820 | 0.0248 | 0.0260 | 0.0369 | 0.0293 | 2.31 |
| Ba a | 0.2952 | 0.7933 | 0.0577 | 0.0185 | 0.0235 | 0.0259 | 0.0226 | 1.78 |
| Ba a | 0.4150 | 0.0048 | 0.2151 | 0.0158 | 0.0244 | 0.0388 | 0.0264 | 2.08 |
| Ba a | 0.0494 | 0.4288 | 0.6772 | 0.0165 | 0.0212 | 0.0250 | 0.0209 | 1.65 |
| Ba a | 0.5579 | 0.5198 | 0.0611 | 0.0260 | 0.0298 | 0.0454 | 0.0337 | 2.66 |
| Ba a | 0.8247 | 0.1924 | 0.8690 | 0.0233 | 0.0302 | 0.0382 | 0.0306 | 2.41 |
| Ba a | 0.1710 | 0.2602 | 0.2756 | 0.0119 | 0.0145 | 0.0216 | 0.0160 | 1.26 |
| Ba a | 0.0572 | 0.0982 | 0.6618 | 0.0130 | 0.0156 | 0.0162 | 0.0149 | 1.18 |
| Ba a | 0.0647 | 0.3905 | 0.0696 | 0.0211 | 0.0342 | 0.0518 | 0.0357 | 2.82 |
| Ba a | 0.3399 | 0.3611 | 0.8696 | 0.0299 | 0.0343 | 0.0374 | 0.0339 | 2.68 |
| Ba a | 0.8863 | 0.0615 | 0.2347 | 0.0133 | 0.0160 | 0.0245 | 0.0179 | 1.42 |
| Ba a | 0.5481 | 0.2644 | 0.6607 | 0.0128 | 0.0148 | 0.0162 | 0.0146 | 1.15 |
| Ba a | 0.3604 | 0.0306 | 0.8500 | 0.0257 | 0.0282 | 0.0345 | 0.0295 | 2.33 |
| Ba a | 0.6069 | 0.2198 | 0.0618 | 0.0246 | 0.0270 | 0.0425 | 0.0314 | 2.48 |
| Ba a | 0.9072 | 0.5537 | 0.1984 | 0.0147 | 0.0170 | 0.0360 | 0.0226 | 1.78 |
| Ba a | 0.5591 | 0.9252 | 0.6726 | 0.0164 | 0.0232 | 0.0259 | 0.0218 | 1.72 |

| T (K) | Mean U of Si | Mean U of Ti | Mean U of Ba |
| --- | --- | --- | --- |
| 0 | 0.0031 | 0.0021 | 0.0023 |
| 100 | 0.0056 | 0.0037 | 0.0085 |
| 200 | 0.0095 | 0.0063 | 0.0165 |
| 300 | 0.0137 | 0.0091 | 0.0247 |
| 400 | 0.0180 | 0.0120 | 0.0328 |
| 600 | 0.0267 | 0.0179 | 0.0492 |
| 900 | 0.0399 | 0.0267 | 0.0738 |

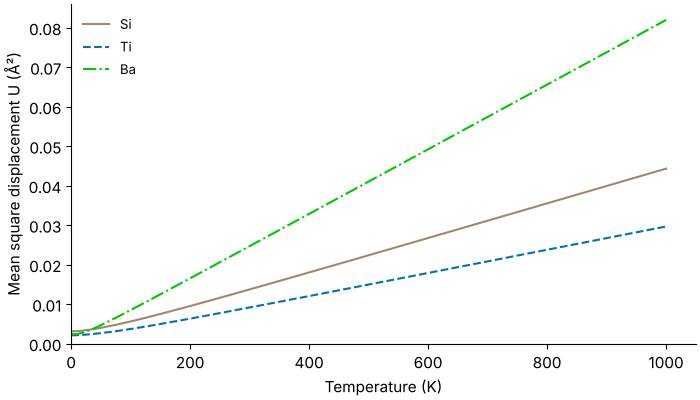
The harmonic mean square displacement along one direction in S13, averaged over directions and over each element's atoms. What remains at 0 K is zero-point motion.

### The strongest X-ray line, worked through

For 0 0 5, d = 3.9156 Å, so 2θ = 22.69° and sin θ/λ = 0.1277 per Å. Each element's sum is over its atoms in the calculated cell of 60, and holds their phases and thermal factors.

| Element | f (electrons) | Sum, real part | Imaginary part |
| --- | --- | --- | --- |
| Si | 11.35 | 5.556 | −5.682 |
| Ti | 18.40 | −2.326 | −0.542 |
| Ba | 49.29 | −7.123 | 16.993 |

Adding f times each sum gives |F| = 831.7 electrons. The line's strength is |F|² times the number of equivalent reflections, 2, times the Lorentz and polarisation factor (1 + cos²2θ)/(sin²θ·cos θ) = 48.8. Neutrons have the same form without the factor 1 + cos²2θ.

### Lines

From 2θ = 3.1° to 70°, 462 distinct reflections reach 1% of the strongest for X-rays or for neutrons. These are the 150 strongest. Reflections that overlap are listed apart.

| h k l | d (Å) | 2θ (°) | Equivalents | X-ray F (electrons) | X-ray strength (strongest = 100) | Neutron F (fm) | Neutron strength (strongest = 100) |
| --- | --- | --- | --- | --- | --- | --- | --- |
| 0 0 1 | 19.5778 | 4.51 | 2 | 133.5 | 68.1 | 53.3 | 100.0 |
| 0 0 2 | 9.7889 | 9.03 | 2 | 76.7 | 5.6 | 46.0 | 18.7 |
| 0 0 3 | 6.5259 | 13.56 | 2 | 106.6 | 4.7 | 55.1 | 11.9 |
| 0 0 4 | 4.8944 | 18.11 | 2 | 129.6 | 3.9 | 27.9 | 1.7 |
| 0 2 −2 | 4.7424 | 18.70 | 2 | 139.7 | 4.2 | 21.6 | 1.0 |
| −1 1 3 | 4.7263 | 18.76 | 2 | 160.9 | 5.6 | 17.0 | 0.6 |
| 0 2 4 | 4.3810 | 20.25 | 2 | 150.0 | 4.1 | 10.2 | 0.2 |
| 1 1 4 | 4.3093 | 20.59 | 2 | 140.6 | 3.5 | 6.6 | 0.1 |
| −1 2 3 | 4.1456 | 21.42 | 2 | 154.1 | 3.9 | 11.9 | 0.2 |
| 0 2 −3 | 4.0340 | 22.02 | 2 | 259.4 | 10.4 | 33.0 | 1.7 |
| −1 1 4 | 4.0108 | 22.15 | 2 | 150.8 | 3.5 | 14.5 | 0.3 |
| 1 0 −4 | 3.9596 | 22.44 | 2 | 158.2 | 3.7 | 14.7 | 0.3 |
| 0 3 3 | 3.9363 | 22.57 | 2 | 161.9 | 3.8 | 11.1 | 0.2 |
| 0 0 5 | 3.9156 | 22.69 | 2 | 831.7 | 100.0 | 64.6 | 6.0 |
| 2 0 1 | 3.7564 | 23.67 | 2 | 310.6 | 12.8 | 13.9 | 0.3 |
| 0 2 5 | 3.7362 | 23.80 | 2 | 206.9 | 5.6 | 24.8 | 0.8 |
| 1 3 1 | 3.7060 | 23.99 | 2 | 473.9 | 28.9 | 43.6 | 2.5 |
| −1 3 1 | 3.6904 | 24.10 | 2 | 429.5 | 23.5 | 14.6 | 0.3 |
| 1 3 2 | 3.6857 | 24.13 | 2 | 199.0 | 5.0 | 17.5 | 0.4 |
| 2 0 −1 | 3.6444 | 24.40 | 2 | 212.4 | 5.6 | 29.4 | 1.1 |
| 2 1 1 | 3.6283 | 24.51 | 2 | 195.9 | 4.7 | 20.1 | 0.5 |
| −1 3 2 | 3.6168 | 24.59 | 2 | 231.9 | 6.6 | 46.7 | 2.7 |
| 2 0 2 | 3.6159 | 24.60 | 2 | 584.4 | 41.7 | 86.3 | 9.1 |
| 1 3 0 | 3.5985 | 24.72 | 2 | 595.7 | 42.9 | 87.8 | 9.4 |
| 2 1 0 | 3.5913 | 24.77 | 2 | 194.8 | 4.6 | 22.2 | 0.6 |
| −2 1 1 | 3.5506 | 25.06 | 2 | 166.1 | 3.2 | 12.6 | 0.2 |
| 2 1 2 | 3.5443 | 25.11 | 2 | 235.0 | 6.5 | 21.5 | 0.5 |
| 0 3 −2 | 3.5119 | 25.34 | 2 | 195.8 | 4.4 | 17.8 | 0.4 |
| 1 −3 1 | 3.4700 | 25.65 | 2 | 170.1 | 3.2 | 47.4 | 2.5 |
| 0 2 −4 | 3.4573 | 25.75 | 2 | 269.8 | 8.1 | 48.0 | 2.6 |
| 2 1 −1 | 3.4436 | 25.85 | 2 | 274.8 | 8.3 | 29.4 | 1.0 |
| −1 3 3 | 3.4365 | 25.91 | 2 | 804.2 | 70.8 | 131.3 | 19.2 |
| −1 1 5 | 3.4345 | 25.92 | 2 | 202.4 | 4.5 | 25.9 | 0.7 |
| 2 0 −2 | 3.4234 | 26.01 | 2 | 386.9 | 16.3 | 22.8 | 0.6 |
| 1 3 −1 | 3.3932 | 26.24 | 2 | 495.3 | 26.1 | 125.7 | 17.1 |
| 2 0 3 | 3.3841 | 26.31 | 2 | 630.3 | 42.1 | 126.4 | 17.2 |
| 1 0 −5 | 3.3639 | 26.47 | 2 | 174.6 | 3.2 | 14.4 | 0.2 |
| 2 1 3 | 3.3621 | 26.49 | 2 | 212.1 | 4.7 | 23.9 | 0.6 |
| 1 3 4 | 3.3172 | 26.85 | 2 | 512.3 | 26.6 | 5.8 | 0.0 |
| 1 −1 5 | 3.2713 | 27.24 | 2 | 201.7 | 4.0 | 25.7 | 0.7 |
| 0 0 6 | 3.2630 | 27.31 | 2 | 585.4 | 33.6 | 79.1 | 6.3 |
| 2 2 1 | 3.2595 | 27.34 | 2 | 350.9 | 12.0 | 22.9 | 0.5 |
| 2 −2 0 | 3.2351 | 27.55 | 2 | 308.5 | 9.1 | 33.6 | 1.1 |
| 1 −3 2 | 3.2327 | 27.57 | 2 | 818.1 | 64.2 | 39.5 | 1.5 |
| 2 2 2 | 3.2309 | 27.59 | 2 | 360.4 | 12.4 | 82.8 | 6.8 |
| 2 1 −2 | 3.2218 | 27.67 | 2 | 322.7 | 9.9 | 35.8 | 1.3 |
| 0 2 6 | 3.2209 | 27.67 | 2 | 294.3 | 8.2 | 33.4 | 1.1 |
| −2 2 1 | 3.2204 | 27.68 | 2 | 129.6 | 1.6 | 56.8 | 3.2 |
| 2 2 0 | 3.1998 | 27.86 | 2 | 301.3 | 8.5 | 34.9 | 1.2 |
| −1 3 4 | 3.1923 | 27.93 | 2 | 381.9 | 13.6 | 25.1 | 0.6 |
| 0 4 2 | 3.1749 | 28.08 | 2 | 263.3 | 6.4 | 30.9 | 0.9 |
| 0 4 1 | 3.1739 | 28.09 | 2 | 255.2 | 6.0 | 75.9 | 5.5 |
| 2 −2 1 | 3.1640 | 28.18 | 2 | 443.5 | 18.0 | 42.0 | 1.7 |
| 0 3 −3 | 3.1616 | 28.20 | 2 | 183.8 | 3.1 | 18.3 | 0.3 |
| 2 0 −3 | 3.1531 | 28.28 | 2 | 694.7 | 43.9 | 78.5 | 5.8 |
| 1 3 −2 | 3.1357 | 28.44 | 2 | 146.7 | 1.9 | 71.6 | 4.8 |
| −2 2 2 | 3.1232 | 28.56 | 2 | 226.8 | 4.6 | 80.4 | 6.0 |
| 2 1 4 | 3.1228 | 28.56 | 2 | 197.7 | 3.5 | 23.4 | 0.5 |
| 2 2 3 | 3.1207 | 28.58 | 2 | 296.4 | 7.8 | 79.4 | 5.8 |
| 2 0 4 | 3.1103 | 28.68 | 2 | 94.3 | 0.8 | 66.5 | 4.1 |
| 0 4 0 | 3.0927 | 28.84 | 2 | 242.3 | 5.1 | 56.4 | 2.9 |
| 1 3 5 | 3.0523 | 29.24 | 2 | 570.8 | 27.6 | 81.2 | 5.8 |
| 2 −2 2 | 3.0227 | 29.53 | 2 | 293.9 | 7.2 | 53.8 | 2.5 |
| 0 2 −5 | 3.0003 | 29.75 | 2 | 419.5 | 14.4 | 10.6 | 0.1 |
| −1 1 6 | 2.9800 | 29.96 | 2 | 396.7 | 12.6 | 11.0 | 0.1 |
| 1 −3 3 | 2.9677 | 30.09 | 2 | 383.6 | 11.7 | 99.3 | 8.3 |
| 2 1 −3 | 2.9674 | 30.09 | 2 | 270.5 | 5.8 | 35.6 | 1.1 |
| −2 2 3 | 2.9640 | 30.13 | 2 | 275.2 | 6.0 | 71.3 | 4.2 |
| 0 4 −1 | 2.9482 | 30.29 | 2 | 206.9 | 3.4 | 14.3 | 0.2 |
| 1 4 2 | 2.9402 | 30.38 | 2 | 222.7 | 3.9 | 31.1 | 0.8 |
| −1 3 5 | 2.9261 | 30.53 | 2 | 232.3 | 4.2 | 88.8 | 6.4 |
| 1 4 1 | 2.9255 | 30.53 | 2 | 233.1 | 4.2 | 30.7 | 0.8 |
| 2 2 −2 | 2.8818 | 31.01 | 2 | 252.0 | 4.7 | 43.7 | 1.5 |
| 2 0 −4 | 2.8741 | 31.09 | 2 | 367.9 | 10.0 | 84.9 | 5.7 |
| 1 3 −3 | 2.8657 | 31.19 | 2 | 240.8 | 4.3 | 44.7 | 1.6 |
| 2 −2 3 | 2.8372 | 31.51 | 2 | 221.1 | 3.5 | 17.8 | 0.2 |
| 2 0 5 | 2.8325 | 31.56 | 2 | 131.1 | 1.2 | 65.3 | 3.3 |
| 0 0 7 | 2.7968 | 31.97 | 2 | 273.6 | 5.2 | 33.7 | 0.8 |
| 1 3 6 | 2.7841 | 32.12 | 2 | 578.9 | 23.2 | 86.9 | 5.6 |
| −2 2 4 | 2.7697 | 32.30 | 2 | 291.7 | 5.8 | 39.1 | 1.1 |
| 1 1 7 | 2.7659 | 32.34 | 2 | 232.6 | 3.7 | 20.6 | 0.3 |
| 1 −3 4 | 2.7055 | 33.08 | 2 | 373.7 | 9.1 | 99.2 | 6.9 |
| 2 2 −3 | 2.6763 | 33.46 | 2 | 280.4 | 5.0 | 26.2 | 0.5 |
| −1 3 6 | 2.6661 | 33.59 | 2 | 518.1 | 16.9 | 25.0 | 0.4 |
| −1 1 7 | 2.6202 | 34.19 | 2 | 253.6 | 3.9 | 30.5 | 0.6 |
| 2 0 −5 | 2.6104 | 34.33 | 2 | 251.8 | 3.8 | 63.9 | 2.7 |
| 1 3 −4 | 2.6077 | 34.36 | 2 | 631.1 | 23.8 | 47.9 | 1.5 |
| 2 0 6 | 2.5723 | 34.85 | 2 | 721.9 | 30.2 | 12.3 | 0.1 |
| −2 2 5 | 2.5641 | 34.97 | 2 | 240.2 | 3.3 | 35.2 | 0.8 |
| 1 3 7 | 2.5326 | 35.41 | 2 | 375.0 | 7.9 | 74.1 | 3.4 |
| 3 −1 0 | 2.4671 | 36.39 | 2 | 289.2 | 4.4 | 10.7 | 0.1 |
| 0 0 8 | 2.4472 | 36.69 | 2 | 337.5 | 5.9 | 38.7 | 0.9 |
| −1 3 7 | 2.4269 | 37.01 | 2 | 416.1 | 8.8 | 50.3 | 1.4 |
| −2 4 1 | 2.4266 | 37.02 | 2 | 301.9 | 4.6 | 18.0 | 0.2 |
| −1 5 1 | 2.4008 | 37.43 | 2 | 275.2 | 3.8 | 12.2 | 0.1 |
| 0 4 7 | 2.3758 | 37.84 | 2 | 311.7 | 4.7 | 43.0 | 1.0 |
| 1 3 −5 | 2.3732 | 37.88 | 2 | 445.2 | 9.6 | 52.9 | 1.5 |
| 2 0 −6 | 2.3725 | 37.89 | 2 | 315.1 | 4.8 | 48.6 | 1.3 |
| 0 2 −7 | 2.3467 | 38.33 | 2 | 255.1 | 3.1 | 4.1 | 0.0 |
| 2 0 7 | 2.3387 | 38.46 | 2 | 446.2 | 9.3 | 42.6 | 1.0 |
| 1 5 5 | 2.2781 | 39.53 | 2 | 305.0 | 4.1 | 13.0 | 0.1 |
| 1 5 −1 | 2.2595 | 39.87 | 2 | 312.1 | 4.2 | 34.7 | 0.6 |
| 3 1 −3 | 2.2074 | 40.85 | 2 | 353.9 | 5.1 | 26.4 | 0.3 |
| 0 0 9 | 2.1753 | 41.48 | 2 | 458.0 | 8.3 | 59.2 | 1.6 |
| 3 3 2 | 2.1733 | 41.52 | 2 | 705.1 | 19.6 | 62.4 | 1.8 |
| 3 3 1 | 2.1661 | 41.66 | 2 | 367.4 | 5.3 | 32.5 | 0.5 |
| 1 5 −2 | 2.1583 | 41.82 | 2 | 349.9 | 4.7 | 25.8 | 0.3 |
| 3 −3 0 | 2.1568 | 41.85 | 2 | 620.8 | 14.9 | 58.5 | 1.6 |
| −3 3 1 | 2.1567 | 41.85 | 2 | 542.6 | 11.4 | 59.4 | 1.6 |
| 2 0 8 | 2.1332 | 42.34 | 2 | 429.2 | 6.9 | 79.7 | 2.8 |
| 0 6 2 | 2.1224 | 42.56 | 2 | 628.9 | 14.7 | 50.3 | 1.1 |
| 0 6 3 | 2.1166 | 42.68 | 2 | 348.5 | 4.5 | 47.0 | 1.0 |
| 1 3 9 | 2.1066 | 42.90 | 2 | 374.3 | 5.1 | 61.1 | 1.6 |
| 0 6 1 | 2.1035 | 42.96 | 2 | 307.8 | 3.5 | 50.9 | 1.1 |
| 3 1 −4 | 2.0907 | 43.24 | 2 | 305.9 | 3.4 | 35.1 | 0.5 |
| 1 −3 7 | 2.0535 | 44.06 | 2 | 504.6 | 8.8 | 98.4 | 4.0 |
| 2 −4 4 | 2.0526 | 44.08 | 2 | 322.6 | 3.6 | 27.6 | 0.3 |
| −1 3 9 | 2.0259 | 44.70 | 2 | 499.9 | 8.3 | 37.5 | 0.6 |
| 2 0 −8 | 1.9798 | 45.80 | 2 | 348.4 | 3.8 | 52.9 | 1.1 |
| 0 6 6 | 1.9682 | 46.08 | 2 | 371.9 | 4.3 | 42.6 | 0.7 |
| 3 3 6 | 1.9677 | 46.09 | 2 | 332.0 | 3.4 | 35.8 | 0.5 |
| 3 −3 4 | 1.9348 | 46.92 | 2 | 425.6 | 5.4 | 58.3 | 1.3 |
| −3 3 5 | 1.9346 | 46.93 | 2 | 360.4 | 3.9 | 26.1 | 0.3 |
| 3 3 −3 | 1.9212 | 47.28 | 2 | 396.2 | 4.6 | 31.7 | 0.4 |
| 1 −3 8 | 1.8861 | 48.21 | 2 | 350.0 | 3.4 | 19.5 | 0.1 |
| 4 0 0 | 1.8835 | 48.28 | 2 | 453.0 | 5.7 | 52.4 | 1.0 |
| 4 0 −1 | 1.8604 | 48.92 | 2 | 559.6 | 8.5 | 81.3 | 2.3 |
| 2 6 3 | 1.8562 | 49.04 | 2 | 488.7 | 6.5 | 49.5 | 0.9 |
| 3 −3 5 | 1.8468 | 49.30 | 2 | 490.0 | 6.4 | 30.0 | 0.3 |
| −3 3 6 | 1.8465 | 49.31 | 2 | 458.3 | 5.6 | 35.2 | 0.4 |
| 0 6 −3 | 1.8436 | 49.39 | 2 | 479.9 | 6.1 | 28.4 | 0.3 |
| −2 6 1 | 1.8396 | 49.51 | 2 | 360.2 | 3.4 | 30.2 | 0.3 |
| −2 6 3 | 1.8345 | 49.66 | 2 | 359.8 | 3.4 | 51.8 | 0.9 |
| 2 −6 0 | 1.8181 | 50.13 | 2 | 421.2 | 4.6 | 60.9 | 1.2 |
| 2 6 5 | 1.8140 | 50.26 | 2 | 480.4 | 5.9 | 72.3 | 1.7 |
| −2 6 4 | 1.8084 | 50.42 | 2 | 350.2 | 3.1 | 35.6 | 0.4 |
| 0 6 8 | 1.8032 | 50.58 | 2 | 359.8 | 3.3 | 30.0 | 0.3 |
| 3 3 8 | 1.7878 | 51.04 | 2 | 433.8 | 4.6 | 65.3 | 1.4 |
| 1 3 11 | 1.7799 | 51.29 | 2 | 414.5 | 4.2 | 19.1 | 0.1 |
| 4 0 5 | 1.7541 | 52.10 | 2 | 622.7 | 9.1 | 97.2 | 3.0 |
| 2 6 −1 | 1.7526 | 52.14 | 2 | 400.1 | 3.8 | 58.6 | 1.1 |
| −1 3 11 | 1.7191 | 53.24 | 2 | 423.4 | 4.0 | 60.5 | 1.1 |
| 2 6 −2 | 1.6966 | 54.01 | 2 | 426.9 | 4.0 | 51.3 | 0.8 |
| 1 3 −9 | 1.6861 | 54.37 | 2 | 418.4 | 3.7 | 73.1 | 1.6 |
| 2 0 11 | 1.6624 | 55.21 | 2 | 437.1 | 3.9 | 82.6 | 2.0 |
| 2 6 8 | 1.6586 | 55.35 | 2 | 508.6 | 5.3 | 36.9 | 0.4 |
| 2 −6 4 | 1.6164 | 56.92 | 2 | 486.2 | 4.6 | 50.4 | 0.7 |
| 3 3 10 | 1.6047 | 57.37 | 2 | 407.9 | 3.1 | 69.0 | 1.3 |
| −2 6 8 | 1.5961 | 57.71 | 2 | 403.4 | 3.0 | 16.9 | 0.1 |
| 1 −3 12 | 1.4016 | 66.68 | 2 | 378.3 | 1.9 | 120.6 | 3.1 |

## Limits

Texture, absorption, anomalous scattering and diffuse scattering are left out.




Further known sources of error: the form of the fit or interpolation; the mesh of k-points or wave vectors.